# Band edges against the vacuum: Li4MgN2O8, polymorph F1

The nominal charges in Li4MgN2O8 are Li +1, Mg +2, N +5 and O -2.

## Set-up

The slabs are cut from F1-1, the ordering of polymorph F1 that stands for the most weight at 300 K, 88%. The slabs are those of the surface energies, with the same indices.

A crystal's levels have no zero of their own, so a slab ties them to the vacuum. A thin slab's own levels are moved by its faces and by confinement, so the crystal's edges are carried into it instead, by the potential at the cores of the atoms in its middle. The ionisation energy runs from the valence top to the vacuum, and the electron affinity from the conduction bottom. Both depend on the face, through its dipole.

## The crystal

In r²SCAN+rVV10 on a 4×3×2 mesh, VASP printed the potential at each atom's core, and the levels at the k-points of the two edges:

```
 average (electrostatic) potential at core
       1 -40.5107       2 -40.4747       3 -40.2915       4 -41.9682       5 -40.2915
       6 -40.3538       7 -40.3538       8 -41.9395       9 -40.4747      10 -40.5107
      11 -40.2924      12 -41.9395      13 -40.2924      14 -40.3537      15 -40.3537
      16 -41.9682      17-131.0098      18-131.0219      19-131.0219      20-131.0104
      21-131.0104      22-131.0210      23-131.0210      24-131.0098      25-123.0865
      26-118.4459      27-123.1017      28-118.4684      29-123.1640      30-123.1572
      31-123.1673      32-123.1523      33-123.0943      34-118.4698      35-123.0943
      36-118.4459      37-123.1585      38-123.1516      39-123.1572      40-123.1585
      41-123.1017      42-118.4638      43-123.0865      44-118.4698      45-123.1523
      46-123.1442      47-123.1516      48-123.1640      49-123.1073      50-118.4684
      51-123.1073      52-118.4638      53-123.1653      54-123.1673      55-123.1442
      56-123.1653      57 -38.7308      58 -38.7505      59 -38.7505      60 -38.7308

 k-point     1 :       0.0000    0.0000    0.0000
  band No.  band energies     occupation 
    142       2.1463      2.00000
    143       2.1524      2.00000
    144       2.3635      2.00000
    145       4.2971      0.00000
    146       4.4255      0.00000
    147       4.4999      0.00000
```

The highest filled level is 2.364 eV and the lowest empty one 4.297, on the crystal's own zero. The band structure of this state, which has more k-points and is given with its DFT results, found its top 0.000 eV above the mesh's, so at 2.364 eV, and a gap of 1.934.

## The (001) face

The slab has 60 atoms in 1 repeat of the crystal, and as cut is 11.1 Å thick. No thicker one was run in DFT.

This is VASP's electrostatic energy of an electron, averaged over planes, on the slab's own zero. Each pair is a height above the slab's middle in Å and the energy in eV.

```
−12.22 2.832; −11.72 2.832; −11.22 2.831; −10.72 2.830; −10.22 2.829; −9.72 2.828; −9.22 2.827; −8.72 2.825; −8.22 2.824; −7.72 2.822; −7.22 2.818; −6.72 2.801; −6.22 2.708; −5.72 2.116; −5.22 −1.486; −4.72 −4.474; −4.22 −4.499; −3.72 −12.927; −3.22 −2.117; −2.72 −4.749; −2.22 −0.873; −1.72 0.897; −1.22 −1.030; −0.72 −6.571; −0.22 −1.946; 0.28 −2.191; 0.78 −6.644; 1.28 −0.277; 1.78 0.803; 2.28 −1.339; 2.78 −4.653; 3.28 −2.579; 3.78 −13.289; 4.28 −3.494; 4.78 −4.708; 5.28 −0.834; 5.78 2.243; 6.28 2.728; 6.78 2.805; 7.28 2.818; 7.78 2.822; 8.28 2.824; 8.78 2.825; 9.28 2.827; 9.78 2.828; 10.28 2.829; 10.78 2.830; 11.28 2.831; 11.78 2.832; 12.28 2.832
```

The vacuum level, read 1.5 Å from the cell's edge, is 2.831 eV. It changes by 0.001 eV over the next 0.7 Å inward.

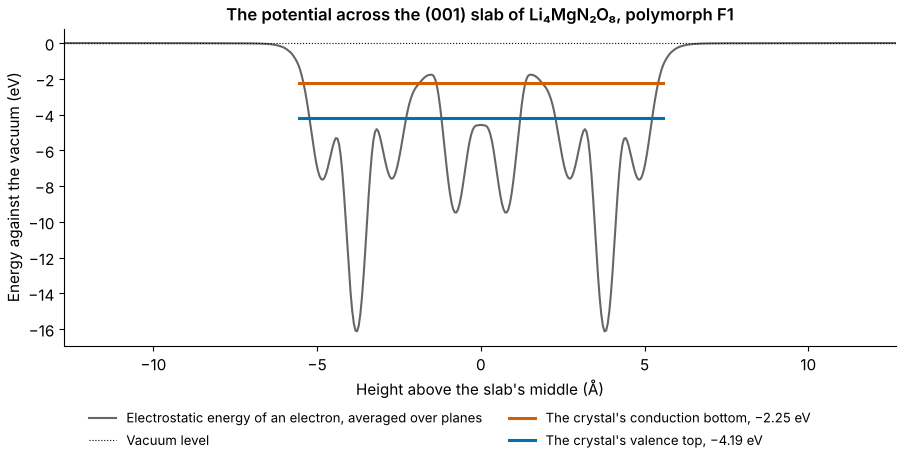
The potential across the (001) slab in r²SCAN+rVV10, with the crystal's band edges placed on it.

VASP printed the potential at each atom's core, and the levels at the k-points of the slab's highest filled one and its lowest empty one:

```
 average (electrostatic) potential at core
       1 -46.5682       2 -46.5772       3 -44.4231       4 -44.1378       5 -43.9781
       6 -44.2618       7 -44.0037       8 -44.0024       9 -44.0028      10 -44.0047
      11 -44.2616      12 -43.9780      13 -44.1380      14 -44.4240      15 -46.5768
      16 -46.5660      17-134.3645      18-134.9384      19-134.3520      20-134.9721
      21-134.9721      22-134.3520      23-134.9384      24-134.3645      25-127.1092
      26-126.4379      27-127.0655      28-126.4246      29-127.0379      30-126.4544
      31-126.4525      32-127.0744      33-127.0996      34-127.0571      35-126.5122
      36-126.5023      37-122.1506      38-122.1486      39-122.1506      40-122.1650
      41-122.1650      42-122.1506      43-122.1486      44-122.1506      45-126.5023
      46-126.5123      47-127.0571      48-127.0996      49-127.0744      50-126.4525
      51-126.4544      52-127.0379      53-126.4246      54-127.0655      55-126.4379
      56-127.1092      57 -42.4367      58 -42.4106      59 -42.4106      60 -42.4367

 k-point     1 :       0.0000    0.0000    0.0000
  band No.  band energies     occupation 
    142      -1.5494      2.00000
    143      -1.5440      2.00000
    144      -1.3323      2.00000
    145       0.6279      0.00000
    146       0.6290      0.00000
    147       0.7866      0.00000

 k-point     2 :       0.3333    0.0000    0.0000
  band No.  band energies     occupation 
    142      -1.6216      2.00000
    143      -1.5894      2.00000
    144      -1.5679      2.00000
    145       0.6256      0.00000
    146       0.6438      0.00000
    147       0.7720      0.00000
```

The potential at each atom's core, in eV, is compared with that at the same site of the crystal. The atoms marked as inner give the shift between the two zeros, and the others show how far the face's influence reaches.

| Atom | Height (Å) | In the slab | In the crystal | Shift | Inner |
| --- | --- | --- | --- | --- | --- |
| Li 1 | −5.17 | −46.568 | −41.940 | −4.629 |  |
| Li 2 | −5.17 | −46.577 | −41.968 | −4.609 |  |
| O 25 | −4.99 | −127.109 | −123.087 | −4.023 |  |
| O 27 | −4.97 | −127.066 | −123.094 | −3.971 |  |
| O 26 | −4.74 | −126.438 | −123.107 | −3.331 |  |
| O 28 | −4.73 | −126.425 | −123.102 | −3.323 |  |
| N 18 | −3.87 | −134.938 | −131.022 | −3.917 |  |
| N 20 | −3.86 | −134.972 | −131.010 | −3.962 |  |
| O 29 | −3.82 | −127.038 | −123.152 | −3.886 |  |
| O 30 | −3.81 | −126.454 | −123.167 | −3.287 |  |
| O 31 | −3.79 | −126.453 | −123.157 | −3.295 |  |
| O 32 | −3.75 | −127.074 | −123.144 | −3.930 |  |
| N 17 | −3.73 | −134.364 | −131.021 | −3.344 |  |
| N 19 | −3.72 | −134.352 | −131.010 | −3.342 |  |
| O 33 | −2.83 | −127.100 | −123.152 | −3.947 |  |
| O 34 | −2.80 | −127.057 | −123.159 | −3.899 |  |
| O 35 | −2.62 | −126.512 | −123.165 | −3.347 |  |
| O 36 | −2.61 | −126.502 | −123.164 | −3.338 |  |
| Li 3 | −2.04 | −44.423 | −40.475 | −3.948 | yes |
| Li 4 | −2.04 | −44.138 | −40.511 | −3.627 | yes |
| Li 5 | −1.95 | −43.978 | −40.354 | −3.624 | yes |
| Li 6 | −1.94 | −44.262 | −40.354 | −3.908 | yes |
| O 37 | −0.82 | −122.151 | −118.446 | −3.705 | yes |
| O 38 | −0.82 | −122.149 | −118.464 | −3.685 | yes |
| O 39 | −0.82 | −122.151 | −118.470 | −3.681 | yes |
| O 40 | −0.81 | −122.165 | −118.468 | −3.697 | yes |
| Mg 57 | −0.48 | −42.437 | −38.751 | −3.686 | yes |
| Mg 58 | −0.47 | −42.411 | −38.731 | −3.680 | yes |
| Li 7 | −0.43 | −44.004 | −40.292 | −3.711 | yes |
| Li 8 | −0.43 | −44.002 | −40.291 | −3.711 | yes |
| Li 9 | 0.43 | −44.003 | −40.291 | −3.711 | yes |
| Li 10 | 0.43 | −44.005 | −40.292 | −3.712 | yes |
| Mg 59 | 0.47 | −42.411 | −38.731 | −3.680 | yes |
| Mg 60 | 0.48 | −42.437 | −38.751 | −3.686 | yes |
| O 41 | 0.81 | −122.165 | −118.468 | −3.697 | yes |
| O 42 | 0.82 | −122.151 | −118.470 | −3.681 | yes |
| O 43 | 0.82 | −122.149 | −118.464 | −3.685 | yes |
| O 44 | 0.82 | −122.151 | −118.446 | −3.705 | yes |
| Li 11 | 1.94 | −44.262 | −40.354 | −3.908 | yes |
| Li 12 | 1.95 | −43.978 | −40.354 | −3.624 | yes |
| Li 13 | 2.04 | −44.138 | −40.511 | −3.627 | yes |
| Li 14 | 2.04 | −44.424 | −40.475 | −3.949 | yes |
| O 45 | 2.61 | −126.502 | −123.164 | −3.338 |  |
| O 46 | 2.62 | −126.512 | −123.165 | −3.347 |  |
| O 47 | 2.80 | −127.057 | −123.159 | −3.899 |  |
| O 48 | 2.83 | −127.100 | −123.152 | −3.947 |  |
| N 22 | 3.72 | −134.352 | −131.010 | −3.342 |  |
| N 24 | 3.73 | −134.364 | −131.021 | −3.344 |  |
| O 49 | 3.75 | −127.074 | −123.144 | −3.930 |  |
| O 50 | 3.79 | −126.453 | −123.157 | −3.295 |  |
| O 51 | 3.81 | −126.454 | −123.167 | −3.287 |  |
| O 52 | 3.82 | −127.038 | −123.152 | −3.886 |  |
| N 21 | 3.86 | −134.972 | −131.010 | −3.962 |  |
| N 23 | 3.87 | −134.938 | −131.022 | −3.917 |  |
| O 53 | 4.73 | −126.425 | −123.102 | −3.323 |  |
| O 55 | 4.74 | −126.438 | −123.107 | −3.331 |  |
| O 54 | 4.97 | −127.066 | −123.094 | −3.971 |  |
| O 56 | 4.99 | −127.109 | −123.087 | −4.023 |  |
| Li 15 | 5.17 | −46.577 | −41.968 | −4.609 |  |
| Li 16 | 5.17 | −46.566 | −41.940 | −4.627 |  |

The 24 inner atoms' mean shift is −3.722 eV, with a scatter of 0.097.

So the crystal's valence top lies at 2.364 + (−3.722) = −1.358 eV on the slab's zero. The ionisation energy is 2.831 − (−1.358) = 4.189 eV. The electron affinity is that less the gap, 4.189 − 1.934 = 2.255 eV.

To test the mesh, the slab's starting geometry is run on 3×2×1 and on 4×3×1. The cores' potentials and the planar averages, on each in turn:

```
 average (electrostatic) potential at core
       1 -46.5531       2 -46.5416       3 -44.4866       4 -44.2105       5 -44.0546
       6 -44.3252       7 -44.0768       8 -44.0779       9 -44.0783      10 -44.0777
      11 -44.3250      12 -44.0545      13 -44.2107      14 -44.4875      15 -46.5418
      16 -46.5535      17-134.4234      18-134.9909      19-134.4147      20-135.0319
      21-135.0319      22-134.4146      23-134.9908      24-134.4234      25-127.1580
      26-126.5054      27-127.1038      28-126.4960      29-127.1107      30-126.5194
      31-126.5181      32-127.1480      33-127.1557      34-127.1030      35-126.5673
      36-126.5604      37-122.2275      38-122.2258      39-122.2312      40-122.2388
      41-122.2388      42-122.2312      43-122.2258      44-122.2275      45-126.5604
      46-126.5673      47-127.1030      48-127.1557      49-127.1480      50-126.5181
      51-126.5194      52-127.1107      53-126.4960      54-127.1038      55-126.5054
      56-127.1580      57 -42.5156      58 -42.4901      59 -42.4901      60 -42.5156

−11.22 2.881; −9.72 2.882; −8.22 2.881; −6.72 2.857; −5.22 −1.581; −3.72 −12.984; −2.22 −0.880; −0.72 −6.648; 0.78 −6.721; 2.28 −1.357; 3.78 −13.384; 5.28 −0.882; 6.78 2.861; 8.28 2.882; 9.78 2.882; 11.28 2.881

 average (electrostatic) potential at core
       1 -46.5530       2 -46.5414       3 -44.4863       4 -44.2102       5 -44.0543
       6 -44.3249       7 -44.0764       8 -44.0776       9 -44.0780      10 -44.0774
      11 -44.3247      12 -44.0542      13 -44.2104      14 -44.4872      15 -46.5416
      16 -46.5533      17-134.4230      18-134.9905      19-134.4142      20-135.0316
      21-135.0315      22-134.4142      23-134.9905      24-134.4230      25-127.1578
      26-126.5052      27-127.1037      28-126.4958      29-127.1105      30-126.5191
      31-126.5178      32-127.1478      33-127.1556      34-127.1030      35-126.5674
      36-126.5605      37-122.2275      38-122.2258      39-122.2312      40-122.2388
      41-122.2388      42-122.2312      43-122.2258      44-122.2275      45-126.5605
      46-126.5674      47-127.1030      48-127.1556      49-127.1478      50-126.5178
      51-126.5191      52-127.1105      53-126.4958      54-127.1037      55-126.5052
      56-127.1578      57 -42.5154      58 -42.4898      59 -42.4898      60 -42.5154

−11.22 2.880; −9.72 2.882; −8.22 2.881; −6.72 2.857; −5.22 −1.581; −3.72 −12.983; −2.22 −0.880; −0.72 −6.647; 0.78 −6.721; 2.28 −1.357; 3.78 −13.383; 5.28 −0.881; 6.78 2.860; 8.28 2.881; 9.78 2.882; 11.28 2.880
```

The vacuum level less the inner cores' mean is 2.881 − (−69.930) = 72.811 eV on the first, and 2.880 − (−69.930) = 72.810 on the second.

At each point of the relaxation the driver returned the mean vacuum level and the held cores' mean potential, in eV.

| Point | Vacuum | Cores | Difference |
| --- | --- | --- | --- |
| 1 | 2.881 | −69.930 | 72.811 |
| 2 | 2.831 | −69.856 | 72.687 |

For both energies the error in eV is 0.097 for the inner cores' scatter, 0.124 for the last step of the relaxation and 0.001 for the mesh, which combine as √(0.097² + 0.124² + 0.001²) = 0.157. The slab's highest filled level lies 0.03 eV above the crystal's valence top. Within the atoms' spheres it is 97% O p, with 1% on the 53% of the atoms that lie within 2.5 Å of the outermost. The slab's lowest empty level lies 0.05 eV above the crystal's conduction bottom. Within the atoms' spheres it is 50% O p, 46% N p and 4% O d, with 98% on the 53% of the atoms that lie within 2.5 Å of the outermost.

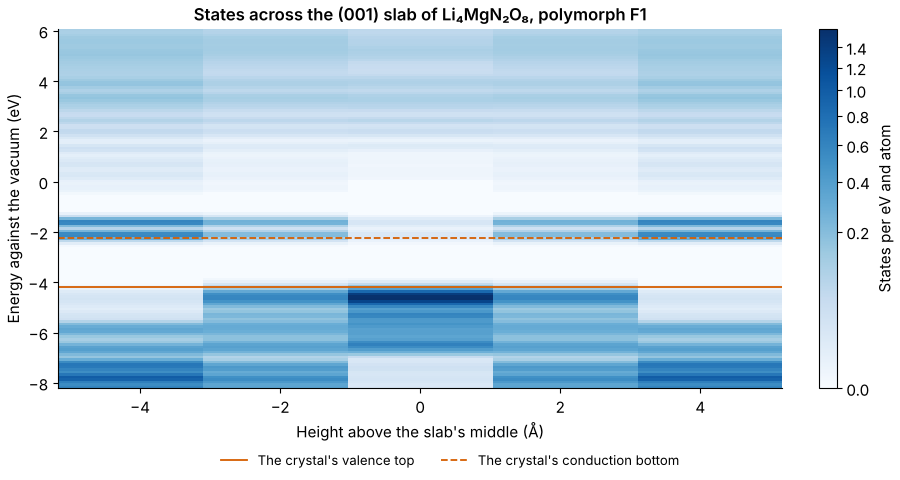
The density of states in slices across the (001) slab in r²SCAN+rVV10, counting only what lies within the atoms' spheres, with each atom shared between its two nearest slices. It comes from a 3×2×1 mesh with each level broadened by a Gaussian of 0.1 eV, so edges are blurred and a wide band can show false dips. The colour scale is stretched at its low end, so that faint states show.

These are the states per eV and atom near the edges, by slices of height in Å, for the upper half of the slab. Energies are in eV from the crystal's valence top.

| Energy | −1.0 to 1.0 | 1.0 to 3.1 | 3.1 to 5.2 |
| --- | --- | --- | --- |
| −2.37 | 0.540 | 0.377 | 0.363 |
| −2.17 | 0.537 | 0.259 | 0.147 |
| −1.97 | 0.344 | 0.180 | 0.146 |
| −1.77 | 0.379 | 0.283 | 0.317 |
| −1.57 | 0.426 | 0.311 | 0.297 |
| −1.37 | 0.421 | 0.201 | 0.087 |
| −1.17 | 0.583 | 0.226 | 0.022 |
| −0.97 | 0.439 | 0.165 | 0.011 |
| −0.77 | 0.569 | 0.214 | 0.010 |
| −0.57 | 1.298 | 0.481 | 0.021 |
| −0.37 | 1.577 | 0.583 | 0.020 |
| −0.17 | 0.868 | 0.321 | 0.009 |
| 0.03 | 0.159 | 0.059 | 0.001 |
| 0.23 | 0.009 | 0.003 | 0.000 |
| 0.43 | 0.000 | 0.000 | 0.000 |
| 0.63 | 0.000 | 0.000 | 0.000 |
| 0.83 | 0.000 | 0.000 | 0.000 |
| 1.03 | 0.000 | 0.000 | 0.000 |
| 1.23 | 0.000 | 0.000 | 0.000 |
| 1.43 | 0.000 | 0.000 | 0.000 |
| 1.63 | 0.000 | 0.000 | 0.000 |
| 1.83 | 0.002 | 0.023 | 0.064 |
| 2.03 | 0.015 | 0.208 | 0.571 |
| 2.23 | 0.005 | 0.087 | 0.243 |
| 2.43 | 0.006 | 0.097 | 0.219 |
| 2.63 | 0.017 | 0.264 | 0.592 |
| 2.83 | 0.001 | 0.018 | 0.040 |
| 3.03 | 0.000 | 0.000 | 0.000 |
| 3.23 | 0.000 | 0.000 | 0.000 |
| 3.43 | 0.000 | 0.000 | 0.000 |
| 3.63 | 0.000 | 0.000 | 0.000 |
| 3.83 | 0.000 | 0.000 | 0.002 |
| 4.03 | 0.000 | 0.001 | 0.003 |
| 4.23 | 0.000 | 0.001 | 0.003 |
| 4.43 | 0.001 | 0.003 | 0.016 |

## The hybrid's correction

A semilocal functional usually puts a crystal's filled levels too high and its gap too narrow. The effect of the hybrid HSE06 is found on a thin slab of 60 atoms cut on (001) and relaxed in PET-MAD, and on the crystal. Each is run in both functionals at one geometry, cutoff (500 eV) and mesh, so that those errors cancel. The slab gives the move of the valence top against the vacuum, and the crystal the change of the gap.

The thin slab in r²SCAN+rVV10, with its cycles, its levels at the two edges and its planar average:

```
       N       E                     dE             d eps       ncg     rms          rms(c)
DAV:   1    -0.421644648109E+03   -0.42164E+03   -0.84219E+00  2130   0.168E+01    0.396E+00
DAV:   2    -0.421620176672E+03    0.24471E-01   -0.37855E-01  2235   0.256E+00    0.301E+00
DAV:   3    -0.421611730915E+03    0.84458E-02   -0.35393E-01  2685   0.231E+00    0.123E+00
DAV:   4    -0.421606069571E+03    0.56613E-02   -0.35075E-02  2235   0.698E-01    0.107E+00
DAV:   5    -0.421593789679E+03    0.12280E-01   -0.66428E-02  2535   0.113E+00    0.264E-01
DAV:   6    -0.421595305294E+03   -0.15156E-02   -0.74056E-03  2430   0.297E-01    0.231E-01
DAV:   7    -0.421594640835E+03    0.66446E-03   -0.18496E-03  2610   0.222E-01    0.766E-02
DAV:   8    -0.421594646721E+03   -0.58852E-05   -0.28240E-04  2220   0.627E-02    0.518E-02
DAV:   9    -0.421594668928E+03   -0.22207E-04   -0.12088E-04  2100   0.574E-02    0.256E-02
DAV:  10    -0.421594660208E+03    0.87195E-05   -0.26291E-05  1380   0.331E-02
   1 F= -.42159466E+03 E0= -.42159466E+03  d E =-.736306E-33

 k-point     1 :       0.0000    0.0000    0.0000
  band No.  band energies     occupation 
    142      -1.6183      2.00000
    143      -1.6137      2.00000
    144      -1.4020      2.00000
    145       0.5600      0.00000
    146       0.5608      0.00000
    147       0.7224      0.00000

−12.22 2.878; −11.72 2.878; −11.22 2.878; −10.72 2.878; −10.22 2.878; −9.72 2.878; −9.22 2.878; −8.72 2.877; −8.22 2.877; −7.72 2.875; −7.22 2.871; −6.72 2.854; −6.22 2.759; −5.72 2.165; −5.22 −1.579; −4.72 −4.618; −4.22 −4.603; −3.72 −12.982; −3.22 −2.024; −2.72 −4.885; −2.22 −0.875; −1.72 0.838; −1.22 −1.098; −0.72 −6.641; −0.22 −2.016; 0.28 −2.261; 0.78 −6.714; 1.28 −0.345; 1.78 0.746; 2.28 −1.352; 2.78 −4.783; 3.28 −2.463; 3.78 −13.382; 4.28 −3.537; 4.78 −4.882; 5.28 −0.880; 5.78 2.290; 6.28 2.779; 6.78 2.857; 7.28 2.872; 7.78 2.875; 8.28 2.877; 8.78 2.877; 9.28 2.878; 9.78 2.878; 10.28 2.878; 10.78 2.878; 11.28 2.878; 11.78 2.878; 12.28 2.878
```

The crystal in r²SCAN+rVV10:

```
       N       E                     dE             d eps       ncg     rms          rms(c)
DAV:   1    -0.425755290653E+03   -0.42576E+03   -0.78290E+00  1995   0.168E+01    0.386E+00
DAV:   2    -0.425696770329E+03    0.58520E-01   -0.39138E-01  2475   0.307E+00    0.202E+00
DAV:   3    -0.425700209813E+03   -0.34395E-02   -0.56577E-02  2625   0.789E-01    0.741E-01
DAV:   4    -0.425702835304E+03   -0.26255E-02   -0.12238E-02  2550   0.584E-01    0.201E-01
DAV:   5    -0.425701991334E+03    0.84397E-03   -0.22753E-03  2355   0.230E-01    0.413E-02
DAV:   6    -0.425702006703E+03   -0.15369E-04   -0.24308E-04  2460   0.559E-02    0.233E-02
DAV:   7    -0.425701994783E+03    0.11920E-04   -0.63402E-06  1365   0.167E-02
   1 F= -.42570199E+03 E0= -.42570199E+03  d E =-.162179E-19

 k-point     1 :       0.0000    0.0000    0.0000
  band No.  band energies     occupation 
    142       2.1484      2.00000
    143       2.1544      2.00000
    144       2.3656      2.00000
    145       4.2968      0.00000
    146       4.4253      0.00000
    147       4.4998      0.00000
```

The thin slab in HSE06, with its cycles, its levels at the two edges and its planar average:

```
       N       E                     dE             d eps       ncg     rms          rms(c)
DAV:   1    -0.453494546524E+03   -0.45349E+03   -0.86589E+00  2292   0.183E+01    0.365E+00
DAV:   2    -0.453565174995E+03   -0.70628E-01   -0.69619E-01  2352   0.337E+00    0.295E+00
DAV:   3    -0.453544145938E+03    0.21029E-01   -0.11727E+00  2484   0.424E+00    0.198E+00
DAV:   4    -0.453514946264E+03    0.29200E-01   -0.11237E-01  2124   0.134E+00    0.173E+00
DAV:   5    -0.453620994067E+03   -0.10605E+00   -0.89837E-02  2484   0.116E+00    0.272E+00
DAV:   6    -0.453419524321E+03    0.20147E+00   -0.56255E-01  2436   0.310E+00    0.207E-01
DAV:   7    -0.453455328024E+03   -0.35804E-01   -0.79137E-02  2424   0.825E-01    0.230E-01
DAV:   8    -0.453457121026E+03   -0.17930E-02   -0.40671E-03  2556   0.214E-01    0.305E-01
DAV:   9    -0.453454541429E+03    0.25796E-02   -0.57196E-03  2376   0.308E-01    0.491E-02
DAV:  10    -0.453454923337E+03   -0.38191E-03   -0.77455E-04  2196   0.917E-02    0.451E-02
DAV:  11    -0.453455174140E+03   -0.25080E-03   -0.10481E-03  2376   0.142E-01    0.734E-02
DAV:  12    -0.453455122142E+03    0.51998E-04   -0.14034E-04  2220   0.537E-02    0.461E-02
DAV:  13    -0.453455128190E+03   -0.60486E-05   -0.30343E-05  1920   0.215E-02    0.339E-02
DAV:  14    -0.453455289270E+03   -0.16108E-03   -0.10378E-04  2196   0.431E-02    0.594E-02
DAV:  15    -0.453455354489E+03   -0.65219E-04   -0.26236E-05  1680   0.181E-02    0.578E-02
DAV:  16    -0.453455314283E+03    0.40205E-04   -0.33627E-04  2364   0.728E-02    0.142E-02
DAV:  17    -0.453455391128E+03   -0.76845E-04   -0.18558E-04  2172   0.456E-02    0.406E-02
DAV:  18    -0.453455449867E+03   -0.58739E-04   -0.21262E-05  1644   0.181E-02    0.510E-02
DAV:  19    -0.453455451003E+03   -0.11362E-05   -0.50652E-06  1284   0.153E-02
   1 F= -.45345545E+03 E0= -.45345545E+03  d E =-.404572E-16

 k-point     1 :       0.0000    0.0000    0.0000
  band No.  band energies     occupation 
    142      -2.3568      2.00000
    143      -2.3519      2.00000
    144      -2.1470      2.00000
    145       1.0450      0.00000
    146       1.0458      0.00000
    147       1.2332      0.00000

−12.22 2.865; −11.72 2.865; −11.22 2.865; −10.72 2.866; −10.22 2.866; −9.72 2.866; −9.22 2.866; −8.72 2.866; −8.22 2.865; −7.72 2.864; −7.22 2.861; −6.72 2.845; −6.22 2.753; −5.72 2.159; −5.22 −1.580; −4.72 −4.609; −4.22 −4.675; −3.72 −13.012; −3.22 −2.099; −2.72 −4.897; −2.22 −0.881; −1.72 0.865; −1.22 −1.049; −0.72 −6.559; −0.22 −1.895; 0.28 −2.133; 0.78 −6.616; 1.28 −0.299; 1.78 0.767; 2.28 −1.357; 2.78 −4.794; 3.28 −2.558; 3.78 −13.448; 4.28 −3.629; 4.78 −4.888; 5.28 −0.886; 5.78 2.286; 6.28 2.772; 6.78 2.848; 7.28 2.861; 7.78 2.864; 8.28 2.865; 8.78 2.866; 9.28 2.866; 9.78 2.866; 10.28 2.866; 10.78 2.866; 11.28 2.865; 11.78 2.865; 12.28 2.865
```

The crystal in HSE06:

```
       N       E                     dE             d eps       ncg     rms          rms(c)
DAV:   1    -0.456024710110E+03   -0.45602E+03   -0.80832E+00  2355   0.176E+01    0.365E+00
DAV:   2    -0.456092783242E+03   -0.68073E-01   -0.67713E-01  2505   0.325E+00    0.295E+00
DAV:   3    -0.456087217691E+03    0.55656E-02   -0.81017E-01  2640   0.399E+00    0.201E+00
DAV:   4    -0.456032479549E+03    0.54738E-01   -0.10045E-01  2235   0.142E+00    0.153E+00
DAV:   5    -0.456264306960E+03   -0.23183E+00   -0.21044E-01  2640   0.214E+00    0.340E+00
DAV:   6    -0.455943052671E+03    0.32125E+00   -0.52549E-01  2640   0.362E+00    0.372E-01
DAV:   7    -0.455993502787E+03   -0.50450E-01   -0.12439E-01  2670   0.107E+00    0.280E-01
DAV:   8    -0.455996736130E+03   -0.32333E-02   -0.43774E-03  2640   0.215E-01    0.373E-01
DAV:   9    -0.455993365380E+03    0.33708E-02   -0.35022E-03  2625   0.277E-01    0.131E-01
DAV:  10    -0.455993955284E+03   -0.58990E-03   -0.61947E-04  2205   0.883E-02    0.135E-01
DAV:  11    -0.455993837174E+03    0.11811E-03   -0.37121E-03  2610   0.274E-01    0.114E-01
DAV:  12    -0.455993780934E+03    0.56241E-04   -0.43485E-04  2250   0.778E-02    0.975E-02
DAV:  13    -0.455993649771E+03    0.13116E-03   -0.88618E-05  2505   0.428E-02    0.623E-02
DAV:  14    -0.455993636352E+03    0.13419E-04   -0.34869E-05  2100   0.200E-02    0.460E-02
DAV:  15    -0.455993596772E+03    0.39580E-04   -0.10611E-04  2580   0.428E-02    0.860E-03
DAV:  16    -0.455993610709E+03   -0.13937E-04   -0.52544E-05  2190   0.249E-02    0.151E-02
DAV:  17    -0.455993610098E+03    0.61082E-06   -0.31273E-06  1050   0.914E-03
   1 F= -.45599361E+03 E0= -.45599361E+03  d E =-.994916E-47

 k-point     1 :       0.0000    0.0000    0.0000
  band No.  band energies     occupation 
    142       1.4210      2.00000
    143       1.4259      2.00000
    144       1.6283      2.00000
    145       4.7757      0.00000
    146       4.9215      0.00000
    147       4.9971      0.00000
```

| eV | r²SCAN+rVV10 | HSE06 |
| --- | --- | --- |
| Slab (3×2×1): vacuum level | 2.878 | 2.865 |
| Slab: highest filled level | −1.402 | −2.147 |
| Slab: their difference | 4.280 | 5.012 |
| Crystal (2×2×1): highest filled level | 2.366 | 1.628 |
| Crystal: lowest empty level | 4.297 | 4.776 |
| Crystal: gap on that mesh | 1.931 | 3.148 |

HSE06 changes the ionisation energy by 5.012 − 4.280 = +0.732 eV, and the gap by +1.217 eV, to 3.15. The electron affinity therefore changes by −0.485 eV. These changes are applied to every face, which assumes that the thin slab's levels respond as the crystal's do. As a test, the thin slab's own gap goes from 1.962 to 3.192 eV, a change that differs from the crystal's by 0.013 eV. That is taken as the error of the shift, though it tests the gap and not the valence top alone.

## The alignment

| Face | Ionisation energy, r²SCAN+rVV10 (eV) | Electron affinity (eV) | Ionisation energy, shifted by HSE06 (eV) | Electron affinity (eV) |
| --- | --- | --- | --- | --- |
| (001) | 4.19 | 2.25 | 4.92 | 1.77 |

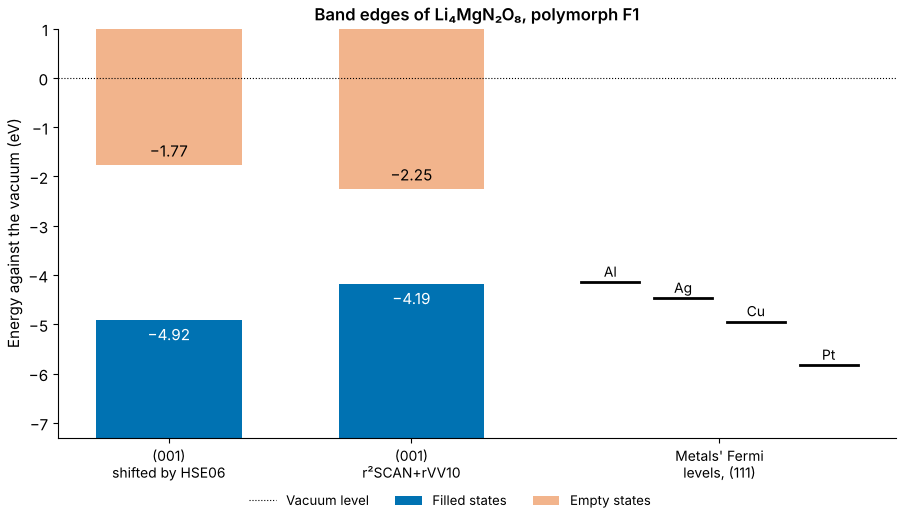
The band edges against the vacuum, face by face, beside the Fermi levels of metals as calculated in r²SCAN+rVV10.

In r²SCAN+rVV10 the (001) slab has no state as much as 0.15 eV inside the crystal's gap, on its k-mesh.

By the Schottky–Mott rule a metal of work function Φ has a barrier of Φ less the affinity for electrons, and of the ionisation energy less Φ for holes. A negative barrier means that carriers spill in. Real interfaces have states of their own, which draw the barriers toward a common value. The metals' work functions come from (111) slabs, calculated in r²SCAN+rVV10 by the same method. For each, the Fermi level and the planar average were:

```
Al, 9 layers, 20×20×1 mesh

 E-fermi :   4.0038     XC(G=0):  -7.6679     alpha+bet : -9.9940

−14.64 8.146; −13.14 8.146; −11.64 8.032; −10.14 3.371; −8.64 −3.695; −7.14 −11.490; −5.64 3.044; −4.14 −6.661; −2.64 −9.401; −1.14 3.188; 0.36 −9.142; 1.86 −6.858; 3.36 3.047; 4.86 −11.383; 6.36 −4.547; 7.86 2.814; 9.36 −13.411; 10.86 7.278; 12.36 8.130; 13.86 8.147; 15.36 8.145
```

So Al has 8.146 − (4.004) = 4.14 eV.

```
Ag, 9 layers, 20×20×1 mesh

 E-fermi :   3.0705     XC(G=0):  -8.9833     alpha+bet : -6.3007

−15.12 7.538; −13.62 7.537; −12.12 7.489; −10.62 5.384; −9.12 −10.134; −7.62 −4.396; −6.12 2.654; −4.62 −13.264; −3.12 0.235; −1.62 −0.237; −0.12 −13.071; 1.38 2.918; 2.88 −5.026; 4.38 −9.917; 5.88 3.656; 7.38 −9.875; 8.88 −4.741; 10.38 3.585; 11.88 7.450; 13.38 7.536; 14.88 7.538
```

So Ag has 7.538 − (3.070) = 4.47 eV.

```
Cu, 10 layers, 22×22×1 mesh

 E-fermi :   1.7365     XC(G=0):  -9.4817     alpha+bet : -7.3724

−14.81 6.679; −13.31 6.674; −11.81 6.627; −10.31 4.255; −8.81 −5.879; −7.31 −8.695; −5.81 −1.137; −4.31 0.255; −2.81 −7.567; −1.31 −7.301; 0.19 0.661; 1.69 −1.623; 3.19 −9.003; 4.69 −5.147; 6.19 1.355; 7.69 −3.765; 9.19 −9.046; 10.69 5.743; 12.19 6.656; 13.69 6.675; 15.19 6.680
```

So Cu has 6.679 − (1.736) = 4.94 eV.

```
Pt, 9 layers, 20×20×1 mesh

 E-fermi :   4.3449     XC(G=0): -10.1580     alpha+bet : -9.2344

−14.69 10.172; −13.19 10.170; −11.69 10.127; −10.19 6.765; −8.69 −10.223; −7.19 −10.721; −5.69 3.965; −4.19 −12.144; −2.69 −10.215; −1.19 3.995; 0.31 −12.902; 1.81 −9.117; 3.31 3.831; 4.81 −13.684; 6.31 −8.427; 7.81 4.113; 9.31 −14.334; 10.81 9.616; 12.31 10.164; 13.81 10.171; 15.31 10.172
```

So Pt has 10.172 − (4.345) = 5.83 eV.

The barriers are those on (001) in the HSE06-shifted levels, whose ionisation energy is 4.92 eV and affinity 1.77 eV.

| Metal | Φ on (111) (eV) | Barrier for electrons (eV) | Barrier for holes (eV) |
| --- | --- | --- | --- |
| Al | 4.14 | 2.37 | 0.78 |
| Ag | 4.47 | 2.70 | 0.45 |
| Cu | 4.94 | 3.17 | −0.02 |
| Pt | 5.83 | 4.06 | −0.91 |

## Other orderings of this polymorph

### F1-4

It stands for 11% of the weight at 300 K. For its crystal VASP printed:

```
 average (electrostatic) potential at core
       1 -40.4046       2 -40.7779       3 -41.9595       4 -40.4707       5 -40.7577
       6 -41.9585       7 -40.1173       8 -40.3086       9 -40.1155      10 -40.1440
      11 -41.9728      12 -40.5462      13 -40.1389      14 -40.1381      15 -41.9494
      16 -40.1487      17-131.0005      18-131.0529      19-131.0161      20-131.0759
      21-131.0107      22-130.9839      23-131.0013      24-130.9848      25-123.0783
      26-118.7974      27-123.1414      28-118.4733      29-123.2421      30-123.1291
      31-123.1062      32-123.1499      33-123.1210      34-118.8006      35-123.1254
      36-118.5067      37-123.2292      38-123.1528      39-123.2415      40-123.1661
      41-123.1002      42-118.1732      43-123.0786      44-118.4932      45-123.1120
      46-123.1623      47-123.2245      48-123.1521      49-123.0624      50-118.1497
      51-123.0788      52-118.4594      53-123.1185      54-123.1497      55-123.1076
      56-123.1411      57 -38.9689      58 -38.6733      59 -38.9800      60 -38.7265

 k-point     1 :       0.0000    0.0000    0.0000
  band No.  band energies     occupation 
    142       2.1254      2.00000
    143       2.2491      2.00000
    144       2.5260      2.00000
    145       4.2446      0.00000
    146       4.3994      0.00000
    147       4.5123      0.00000

 k-point     8 :       0.0000    0.0000    0.5000
  band No.  band energies     occupation 
    142       2.1271      2.00000
    143       2.2479      2.00000
    144       2.5255      2.00000
    145       4.2445      0.00000
    146       4.3930      0.00000
    147       4.5238      0.00000
```

With the k-points of its band structure as well, its valence top is 2.526 eV, and its gap is 1.719 eV.

#### The (001) face of F1-4

The slab has 60 atoms in 1 repeat of the crystal, and as cut is 11.1 Å thick. No thicker one was run in DFT.

This is VASP's electrostatic energy of an electron, averaged over planes, on the slab's own zero. Each pair is a height above the slab's middle in Å and the energy in eV.

```
−12.23 2.777; −11.73 2.776; −11.23 2.776; −10.73 2.775; −10.23 2.774; −9.73 2.773; −9.23 2.771; −8.73 2.770; −8.23 2.769; −7.73 2.767; −7.23 2.764; −6.73 2.749; −6.23 2.659; −5.73 2.092; −5.23 −1.364; −4.73 −4.540; −4.23 −4.389; −3.73 −12.934; −3.23 −2.179; −2.73 −4.733; −2.23 −0.997; −1.73 0.844; −1.23 −0.977; −0.73 −6.630; −0.23 −2.075; 0.27 −2.218; 0.77 −6.563; 1.27 −0.221; 1.77 0.872; 2.27 −1.194; 2.77 −4.611; 3.27 −2.521; 3.77 −13.164; 4.27 −3.578; 4.77 −4.586; 5.27 −0.928; 5.77 2.251; 6.27 2.753; 6.77 2.833; 7.27 2.847; 7.77 2.850; 8.27 2.851; 8.77 2.853; 9.27 2.854; 9.77 2.856; 10.27 2.857; 10.77 2.858; 11.27 2.859; 11.77 2.860; 12.27 2.860
```

The vacuum level, read 1.5 Å from the cell's edge, is 2.776 eV below the slab and 2.859 above it. It changes by 0.002 eV over the next 0.7 Å inward.

VASP printed the potential at each atom's core, and the levels at the k-points of the slab's highest filled one and its lowest empty one:

```
 average (electrostatic) potential at core
       1 -46.6493       2 -46.5538       3 -44.3984       4 -44.1855       5 -43.9289
       6 -44.3692       7 -43.8315       8 -43.8404       9 -43.8514      10 -43.8245
      11 -43.9978      12 -43.7394      13 -44.6959      14 -44.3760      15 -46.5507
      16 -46.5362      17-134.2884      18-134.9479      19-135.0316      20-134.4515
      21-134.9287      22-134.3063      23-134.8941      24-134.3301      25-127.1643
      26-126.5128      27-126.3683      28-127.0839      29-126.3635      30-127.0478
      31-127.1393      32-126.5668      33-126.4170      34-127.0617      35-127.1813
      36-126.6214      37-122.1931      38-122.1817      39-122.1667      40-122.1759
      41-122.4686      42-121.8516      43-122.4982      44-121.8305      45-126.4626
      46-127.0409      47-126.4707      48-127.0239      49-127.0356      50-126.4114
      51-126.9979      52-126.4146      53-126.3787      54-127.0547      55-126.4102
      56-127.0357      57 -42.6934      58 -42.6539      59 -42.3434      60 -42.4127

 k-point     1 :       0.0000    0.0000    0.0000
  band No.  band energies     occupation 
    142      -1.5712      2.00000
    143      -1.4377      2.00000
    144      -1.1620      2.00000
    145       0.5569      0.00000
    146       0.6673      0.00000
    147       0.7788      0.00000
```

The potential at each atom's core, in eV, is compared with that at the same site of the crystal. The atoms marked as inner give the shift between the two zeros, and the others show how far the face's influence reaches.

| Atom | Height (Å) | In the slab | In the crystal | Shift | Inner |
| --- | --- | --- | --- | --- | --- |
| Li 1 | −5.19 | −46.649 | −41.959 | −4.691 |  |
| Li 2 | −5.17 | −46.554 | −41.949 | −4.604 |  |
| O 28 | −4.98 | −127.084 | −123.079 | −4.005 |  |
| O 25 | −4.96 | −127.164 | −123.141 | −4.023 |  |
| O 27 | −4.75 | −126.368 | −123.079 | −3.290 |  |
| O 26 | −4.72 | −126.513 | −123.125 | −3.387 |  |
| N 18 | −3.88 | −134.948 | −130.984 | −3.964 |  |
| N 19 | −3.85 | −135.032 | −131.076 | −3.956 |  |
| O 29 | −3.84 | −126.364 | −123.108 | −3.256 |  |
| O 30 | −3.81 | −127.048 | −123.106 | −3.942 |  |
| O 31 | −3.78 | −127.139 | −123.242 | −3.898 |  |
| N 17 | −3.76 | −134.288 | −130.985 | −3.304 |  |
| O 32 | −3.74 | −126.567 | −123.225 | −3.342 |  |
| N 20 | −3.68 | −134.452 | −131.053 | −3.399 |  |
| O 34 | −2.84 | −127.062 | −123.118 | −3.943 |  |
| O 35 | −2.78 | −127.181 | −123.242 | −3.939 |  |
| O 33 | −2.66 | −126.417 | −123.112 | −3.305 |  |
| O 36 | −2.57 | −126.621 | −123.229 | −3.392 |  |
| Li 3 | −2.05 | −44.398 | −40.471 | −3.928 | yes |
| Li 4 | −2.03 | −44.185 | −40.546 | −3.639 | yes |
| Li 5 | −1.95 | −43.929 | −40.309 | −3.620 | yes |
| Li 6 | −1.94 | −44.369 | −40.405 | −3.965 | yes |
| O 37 | −0.84 | −122.193 | −118.493 | −3.700 | yes |
| O 38 | −0.84 | −122.182 | −118.507 | −3.675 | yes |
| O 39 | −0.79 | −122.167 | −118.473 | −3.693 | yes |
| O 40 | −0.79 | −122.176 | −118.459 | −3.716 | yes |
| Mg 57 | −0.48 | −42.693 | −38.980 | −3.713 | yes |
| Mg 58 | −0.47 | −42.654 | −38.969 | −3.685 | yes |
| Li 7 | −0.43 | −43.831 | −40.144 | −3.688 | yes |
| Li 8 | −0.43 | −43.840 | −40.138 | −3.702 | yes |
| Li 9 | 0.38 | −43.851 | −40.149 | −3.703 | yes |
| Li 10 | 0.42 | −43.825 | −40.117 | −3.707 | yes |
| Mg 59 | 0.44 | −42.343 | −38.673 | −3.670 | yes |
| Mg 60 | 0.49 | −42.413 | −38.727 | −3.686 | yes |
| O 41 | 0.81 | −122.469 | −118.797 | −3.671 | yes |
| O 42 | 0.81 | −121.852 | −118.173 | −3.678 | yes |
| O 43 | 0.81 | −122.498 | −118.801 | −3.698 | yes |
| O 44 | 0.82 | −121.831 | −118.150 | −3.681 | yes |
| Li 11 | 1.95 | −43.998 | −40.115 | −3.882 | yes |
| Li 12 | 1.95 | −43.739 | −40.139 | −3.601 | yes |
| Li 13 | 2.05 | −44.696 | −40.758 | −3.938 | yes |
| Li 14 | 2.05 | −44.376 | −40.778 | −3.598 | yes |
| O 45 | 2.59 | −126.463 | −123.150 | −3.313 |  |
| O 47 | 2.65 | −126.471 | −123.166 | −3.305 |  |
| O 48 | 2.82 | −127.024 | −123.152 | −3.872 |  |
| O 46 | 2.83 | −127.041 | −123.141 | −3.900 |  |
| N 22 | 3.71 | −134.306 | −131.000 | −3.306 |  |
| N 24 | 3.74 | −134.330 | −131.016 | −3.314 |  |
| O 49 | 3.76 | −127.036 | −123.150 | −3.886 |  |
| O 50 | 3.80 | −126.411 | −123.162 | −3.249 |  |
| O 52 | 3.80 | −126.415 | −123.153 | −3.262 |  |
| O 51 | 3.82 | −126.998 | −123.129 | −3.869 |  |
| N 21 | 3.86 | −134.929 | −131.001 | −3.927 |  |
| N 23 | 3.88 | −134.894 | −131.011 | −3.883 |  |
| O 53 | 4.71 | −126.379 | −123.078 | −3.300 |  |
| O 55 | 4.75 | −126.410 | −123.121 | −3.289 |  |
| O 56 | 4.98 | −127.036 | −123.100 | −3.936 |  |
| O 54 | 4.99 | −127.055 | −123.062 | −3.992 |  |
| Li 16 | 5.17 | −46.536 | −41.973 | −4.563 |  |
| Li 15 | 5.18 | −46.551 | −41.959 | −4.591 |  |

The 24 inner atoms' mean shift is −3.718 eV, with a scatter of 0.099 about a slope that, if it went on, would drop 0.05 eV from the middle to a side.

So the crystal's valence top lies at 2.526 + (−3.718) = −1.192 eV on the slab's zero. The ionisation energy is 2.817 − (−1.192) = 4.010 eV, as the mean of 3.97 below and 4.05 above. The electron affinity is that less the gap, 4.010 − 1.719 = 2.290 eV.

At each point of the relaxation the driver returned the mean vacuum level and the held cores' mean potential, in eV.

| Point | Vacuum | Cores | Difference |
| --- | --- | --- | --- |
| 1 | 2.879 | −69.937 | 72.816 |
| 2 | 2.817 | −69.855 | 72.672 |

For both energies the error in eV is 0.099 for the inner cores' scatter, 0.045 for the field inside and 0.144 for the last step of the relaxation, which combine as √(0.099² + 0.045² + 0.144²) = 0.180. The slab's highest filled level lies 0.03 eV above the crystal's valence top. Within the atoms' spheres it is 97% O p and 2% Li p, with under 1% on the 53% of the atoms that lie within 2.5 Å of the outermost. The slab's lowest empty level lies 0.03 eV above the crystal's conduction bottom. Within the atoms' spheres it is 50% O p, 46% N p and 3% O d, with 96% on the 53% of the atoms that lie within 2.5 Å of the outermost.

These are the states per eV and atom near the edges, by slices of height in Å. Energies are in eV from the crystal's valence top.

| Energy | −5.2 to −3.1 | −3.1 to −1.0 | −1.0 to 1.0 | 1.0 to 3.1 | 3.1 to 5.2 |
| --- | --- | --- | --- | --- | --- |
| −2.37 | 0.184 | 0.249 | 0.418 | 0.244 | 0.207 |
| −2.17 | 0.129 | 0.147 | 0.276 | 0.151 | 0.120 |
| −1.97 | 0.283 | 0.254 | 0.350 | 0.259 | 0.279 |
| −1.77 | 0.267 | 0.286 | 0.468 | 0.341 | 0.308 |
| −1.57 | 0.135 | 0.239 | 0.452 | 0.253 | 0.166 |
| −1.37 | 0.029 | 0.260 | 0.596 | 0.205 | 0.029 |
| −1.17 | 0.011 | 0.192 | 0.466 | 0.158 | 0.015 |
| −0.97 | 0.009 | 0.243 | 0.547 | 0.165 | 0.007 |
| −0.77 | 0.023 | 0.509 | 1.283 | 0.437 | 0.017 |
| −0.57 | 0.018 | 0.460 | 1.253 | 0.459 | 0.017 |
| −0.37 | 0.009 | 0.338 | 0.965 | 0.374 | 0.011 |
| −0.17 | 0.001 | 0.070 | 0.294 | 0.148 | 0.005 |
| 0.03 | 0.000 | 0.016 | 0.109 | 0.064 | 0.001 |
| 0.23 | 0.000 | 0.002 | 0.012 | 0.007 | 0.000 |
| 0.43 | 0.000 | 0.000 | 0.000 | 0.000 | 0.000 |
| 0.63 | 0.000 | 0.000 | 0.000 | 0.000 | 0.000 |
| 0.83 | 0.000 | 0.000 | 0.000 | 0.000 | 0.000 |
| 1.03 | 0.000 | 0.000 | 0.000 | 0.000 | 0.000 |
| 1.23 | 0.000 | 0.000 | 0.000 | 0.000 | 0.000 |
| 1.43 | 0.001 | 0.000 | 0.000 | 0.000 | 0.000 |
| 1.63 | 0.118 | 0.046 | 0.003 | 0.005 | 0.014 |
| 1.83 | 0.474 | 0.177 | 0.013 | 0.136 | 0.366 |
| 2.03 | 0.281 | 0.100 | 0.008 | 0.173 | 0.474 |
| 2.23 | 0.255 | 0.122 | 0.005 | 0.039 | 0.091 |
| 2.43 | 0.446 | 0.200 | 0.014 | 0.286 | 0.628 |
| 2.63 | 0.139 | 0.059 | 0.003 | 0.072 | 0.158 |
| 2.83 | 0.001 | 0.001 | 0.000 | 0.000 | 0.001 |
| 3.03 | 0.000 | 0.000 | 0.000 | 0.000 | 0.000 |
| 3.23 | 0.000 | 0.000 | 0.000 | 0.000 | 0.000 |
| 3.43 | 0.000 | 0.000 | 0.000 | 0.000 | 0.000 |
| 3.63 | 0.002 | 0.000 | 0.000 | 0.000 | 0.000 |
| 3.83 | 0.003 | 0.001 | 0.000 | 0.001 | 0.003 |
| 4.03 | 0.004 | 0.001 | 0.000 | 0.000 | 0.002 |

Over the lowest such faces of the orderings F1-1 and F1-4, which stand for 99% of the weight at 300 K, the ionisation energy averages 4.90 eV with a spread of 0.06, and the affinity 1.77 eV with a spread of 0.01, with the same correction from HSE06 for each. The weighted means are (0.877 × 4.921 + 0.113 × 4.742)/0.990 = 4.901 and (0.877 × 1.770 + 0.113 × 1.805)/0.990 = 1.774 eV.

## Wall times

VASP, r²SCAN+rVV10: the crystal of 60 atoms on a 4×3×2 mesh took 13 minutes on a machine with 16 CPU cores. VASP, HSE06 and r²SCAN+rVV10 together: the crystal of 60 atoms on a 2×2×1 mesh took 16 minutes on a machine with 60 CPU cores. VASP, HSE06 and r²SCAN+rVV10 together: the thin slab of 60 atoms on a 3×2×1 mesh took 30 minutes on a machine with 60 CPU cores.

## Result

On (001), the lowest of the faces that give band edges in DFT, the ionisation energy is 4.92 ± 0.16 eV and the electron affinity 1.77 ± 0.16 eV in the HSE06-shifted levels, with a gap of 3.15 eV. The error in eV is 0.097 for the inner cores' scatter, 0.124 for the last step of the relaxation, 0.001 for the mesh and 0.013 for the hybrid's shift, which combine as √(0.097² + 0.124² + 0.001² + 0.013²) = 0.158, and leaves out the functional's own. In r²SCAN+rVV10 they are 4.19 and 2.25 eV, which shows how much the functional matters.

By the Schottky–Mott rule, which ignores the interface's own states, the barrier for electrons from Al is 2.37 eV, and that for holes from Pt is none. Water's redox levels weren't simulated, so nothing is claimed about splitting it.

## Limits

The faces are clean and in vacuum. Water, adsorbates or another termination add dipoles, which would move these levels. Spin–orbit coupling is left out, and would move an edge that lies on a heavy element.
